# The electronic structure of K3AgSe2O6, state by state (part 1 of 2)

The nominal charges in K3AgSe2O6 are K +1, Ag +1, Se +4 and O -2. A search with a learned interatomic potential found its low states, of which a few were chosen to stand for the rest. The states were relaxed in DFT (VASP 6.6.1, r²SCAN+rVV10, PAW, a cutoff of 600 eV, no spin-orbit coupling and no U), keeping their symmetry. They were picked by the potential's energies, as the lowest states of the close polymorphs and of some unlike ones, with samples of the orderings, so some low states are left out. The relaxations used a coarser k-mesh than the final energies and bands. A structure is given by its space group, its conventional cell in Å and degrees, and one atom of each site, with its Wyckoff position and fractional coordinates. Wave vectors and meshes refer to the primitive cell that was calculated, which isn't always the one printed. An atom's neighbours are those within 1.2 times the distance of its nearest, with each distance scaled by the two atoms' covalent radii, and any within the sum of those radii.

F1-1, one ordering of polymorph F1, has 24 atoms in the cell that was calculated.
Its relaxation, from the learned potential's structure, with the volume in Å³/atom, the pressure in GPa, the largest force in eV/Å and the energy in meV/atom above the last step's:
17.838 +0.92 0.799 +2.33
17.483 +1.45 0.831 +2.19
17.598 -0.06 0.101 +0.30
17.607 -0.37 0.325 +1.37
17.612 +0.05 0.069 +0.06
17.593 +0.04 0.056 +0.05
17.581 0.00 0.041 -0.04
17.584 -0.01 0.034 0.00
Relaxed:
P-1; a 5.614, b 6.972, c 10.793, α 91.9, β 91.1, γ 91.1
K 2i 0.261 0.171 0.898
K 2i 0.750 0.949 0.761
K 2i 0.245 0.852 0.552
Ag 2i 0.749 0.444 0.772
Se 2i 0.213 0.672 0.908
Se 2i 0.742 0.657 0.406
O 2i 0.251 0.820 0.036
O 2i 0.496 0.748 0.334
O 2i 0.964 0.776 0.335
O 2i 0.095 0.339 0.103
O 2i 0.262 0.225 0.455
O 2i 0.716 0.183 0.208
K has 6 or 7 O at 2.59–3.09 Å (uncounted ones from 3.16); Ag has 3 O at 2.15–2.51 Å; Se has 3 O at 1.69–1.73 Å.
By those neighbours, the K polyhedra share corners, edges and faces with one another and form sheets; no two Ag share an anion; no two Se share an anion. All the bonds between cations and anions together form a three-dimensional network.

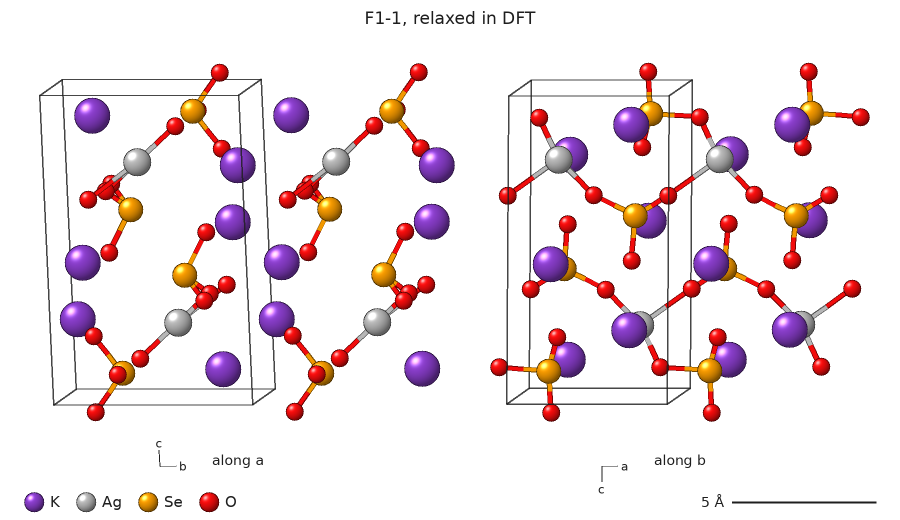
F1-1, relaxed in DFT, seen along a (left) and along b (right), with its conventional cell outlined. The bonds of K are left out.

Volume 17.58 Å³/atom. Energy +1.1 meV/atom above DFT's lowest, where the learned potential had 0.0 above its own lowest of these.
On the final k-mesh, 4×4×2, the largest force is 0.037 eV/Å.
The gap is 3.57 eV, and the smallest direct one 3.82 eV.
The valence top lies at Γ, and is 49% Ag d and 45% O p. Its inverse masses along x, y and z are 0.68, 0.12 and 0.03 per electron mass.
The conduction bottom lies at X, and is 42% O p, 19% Se p, 8% Ag d, 8% O s and 6% Ag s. Its inverse masses along x, y and z are 0.42, 0.09 and 0.39 per electron mass.
The relaxation and the bands in r²SCAN+rVV10 took 13.68 CPU core-hours.
In our DFT code, on that code's own k-mesh, r²SCAN without rVV10 gives a gap of 3.66 eV and the hybrid with 33.8% exact exchange 6.53 eV. That share is 1/ε∞, with ε∞ = 2.96 from r²SCAN's linear response for F2-1, since this one's own ε∞ wasn't calculated. Adding the shift gives 6.44 eV.
The bands nearest the valence top, in eV from it:
Γ: -0.90 -0.88 -0.04 0.00 3.94 4.05 4.20 4.39
X: -0.87 -0.85 -0.36 -0.28 3.57 3.64 4.20 4.28
Y: -0.90 -0.87 -0.02 -0.01 4.00 4.04 4.21 4.54
Z: -0.86 -0.73 -0.05 -0.02 4.05 4.13 4.21 4.47
R_2: -0.86 -0.71 -0.44 -0.21 3.65 3.77 4.01 4.24
T_2: -0.81 -0.78 -0.07 -0.01 3.94 4.18 4.19 4.57
U_2: -0.84 -0.71 -0.38 -0.29 3.61 3.72 4.30 4.34
V_2: -0.90 -0.85 -0.43 -0.20 3.63 3.71 3.94 4.24
0.5 of the way from Γ to X: -0.90 -0.85 -0.21 -0.15 3.68 3.91 4.31 4.46
0.5 of the way from Y to Γ: -0.91 -0.86 -0.03 0.00 3.96 4.05 4.21 4.43
0.5 of the way from Γ to Z: -0.88 -0.82 -0.04 -0.02 4.00 4.06 4.22 4.36
0.5 of the way from R_2 to Γ: -0.90 -0.78 -0.24 -0.14 3.68 3.91 4.32 4.56
0.5 of the way from Γ to T_2: -0.88 -0.81 -0.05 -0.01 3.93 4.12 4.22 4.38
0.5 of the way from U_2 to Γ: -0.89 -0.79 -0.22 -0.17 3.70 3.94 4.29 4.48
0.5 of the way from Γ to V_2: -0.87 -0.86 -0.23 -0.12 3.73 3.92 4.16 4.40
The density of states per eV and atom, smeared by 0.1 eV, against the energy in eV from the valence top. An orbital's share counts only what lies in the atoms' spheres. Energies with no states are left out. Columns: total, O s, O p, Se p, Ag d.
-6.4: 0.01 0.00 0.01 0.00 0.00
-6.2: 0.36 0.01 0.15 0.08 0.02
-6.0: 0.51 0.01 0.22 0.11 0.02
-5.8: 0.80 0.03 0.36 0.18 0.01
-5.6: 1.35 0.06 0.60 0.31 0.02
-5.4: 1.02 0.04 0.45 0.24 0.01
-5.2: 0.53 0.02 0.23 0.12 0.01
-5.0: 0.33 0.01 0.14 0.08 0.01
-4.8: 0.08 0.00 0.03 0.02 0.00
-3.8: 0.02 0.00 0.01 0.00 0.01
-3.6: 0.37 0.00 0.17 0.01 0.09
-3.4: 0.47 0.01 0.22 0.02 0.09
-3.2: 0.69 0.00 0.34 0.01 0.13
-3.0: 0.93 0.00 0.48 0.01 0.15
-2.8: 0.84 0.00 0.44 0.00 0.12
-2.6: 0.74 0.00 0.37 0.01 0.14
-2.4: 1.04 0.00 0.51 0.01 0.22
-2.2: 1.24 0.00 0.54 0.01 0.37
-2.0: 1.11 0.00 0.43 0.01 0.40
-1.8: 1.08 0.00 0.45 0.01 0.37
-1.6: 0.69 0.00 0.31 0.01 0.22
-1.4: 0.84 0.00 0.45 0.02 0.15
-1.2: 1.00 0.00 0.53 0.04 0.17
-1.0: 1.34 0.00 0.66 0.04 0.32
-0.8: 0.87 0.00 0.43 0.04 0.18
-0.6: 0.09 0.00 0.04 0.00 0.02
-0.4: 0.16 0.00 0.05 0.00 0.07
-0.2: 0.40 0.00 0.13 0.00 0.18
0.0: 0.25 0.00 0.09 0.00 0.11
0.2: 0.01 0.00 0.01 0.00 0.01
3.4: 0.01 0.00 0.00 0.00 0.00
3.6: 0.19 0.01 0.04 0.02 0.01
3.8: 0.30 0.01 0.07 0.03 0.01
4.0: 0.34 0.01 0.07 0.04 0.01
4.2: 0.41 0.01 0.09 0.05 0.01
4.4: 0.38 0.01 0.08 0.05 0.01
4.6: 0.38 0.01 0.07 0.05 0.00
4.8: 0.27 0.01 0.05 0.04 0.00
5.0: 0.16 0.00 0.03 0.02 0.00
5.2: 0.14 0.01 0.03 0.02 0.00
5.4: 0.26 0.01 0.05 0.04 0.00
5.6: 0.40 0.02 0.07 0.08 0.00
5.8: 0.45 0.02 0.08 0.08 0.00
6.0: 0.54 0.02 0.10 0.09 0.00

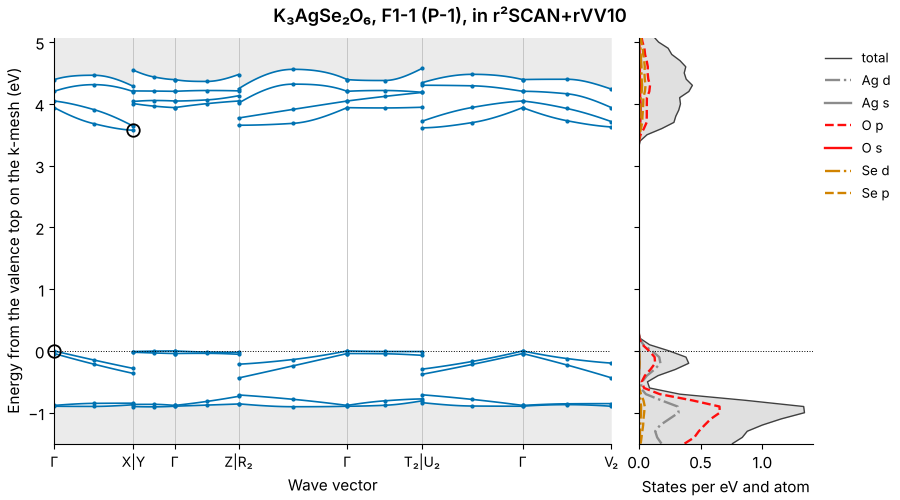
Bands and density of states of F1-1, in its cell of 24 atoms. The gap is 3.57 eV and indirect. The valence top lies at Γ with most weight on Ag d, and the conduction bottom at X with most on O p. Dots are calculated levels and lines join them in order of energy; only 8 bands round the valence top were kept, and any others lie in the grey areas. Rings mark the band edges.

F1-203, an ordering of polymorph F1, has 48 atoms in the cell that was calculated.
Relaxed:
P1; a 9.081, b 9.158, c 11.772, α 109.5, β 109.4, γ 97.7
K 0.419 0.241 0.893
K 0.479 0.501 0.759
K 0.610 0.753 0.586
K 0.913 0.778 0.417
K 0.259 0.752 0.755
K 0.235 0.731 0.239
K 0.890 0.730 0.907
K 0.024 0.027 0.763
K 0.479 0.494 0.241
K 0.627 0.756 0.119
K 0.407 0.288 0.444
K 0.738 0.244 0.257
Ag 0.035 0.032 0.215
Ag 0.096 0.237 0.088
Ag 0.071 0.222 0.544
Ag 0.740 0.260 0.744
Se 0.692 0.011 0.933
Se 0.833 0.469 0.077
Se 0.146 0.504 0.416
Se 0.326 0.994 0.554
Se 0.159 0.484 0.897
Se 0.343 0.004 0.096
Se 0.660 0.021 0.435
Se 0.839 0.506 0.588
O 0.211 0.438 0.032
O 0.316 0.561 0.394
O 0.050 0.316 0.294
O 0.281 0.012 0.948
O 0.175 0.900 0.098
O 0.187 0.006 0.419
O 0.220 0.464 0.554
O 0.915 0.672 0.161
O 0.430 0.190 0.651
O 0.593 0.819 0.822
O 0.210 0.948 0.630
O 0.338 0.607 0.928
O 0.763 0.990 0.079
O 0.815 0.050 0.388
O 0.578 0.818 0.352
O 0.731 0.451 0.919
O 0.677 0.438 0.124
O 0.724 0.504 0.440
O 0.755 0.040 0.593
O 0.365 0.196 0.197
O 0.935 0.706 0.677
O 0.147 0.311 0.774
O 0.697 0.477 0.650
O 0.864 0.049 0.908
K has 5 to 7 O at 2.56–3.29 Å (uncounted ones from 3.11); Ag has 4 O at 2.25–2.62 Å; Se has 3 O at 1.68–1.72 Å.
By those neighbours, the K polyhedra share corners, edges and faces with one another and form a three-dimensional network; the Ag polyhedra share corners with one another and form isolated groups; no two Se share an anion. All the bonds between cations and anions together form a three-dimensional network.
Volume 17.43 Å³/atom. Energy +14.7 meV/atom above DFT's lowest, where the learned potential had +13.9 above its own lowest of these.
On the final k-mesh, 3×3×3, the largest force is 0.029 eV/Å.
The gap is 3.59 eV, and direct to within 0.005 eV.
The valence top lies at k = (-0.333, 0.000, 0.333) in the calculated cell's axes, and is 55% Ag d and 39% O p. Its inverse masses along x, y and z are 0.04, 0.05 and 0.13 per electron mass.
The conduction bottom lies at k = (-0.333, 0.333, 0.000) in the calculated cell's axes, and is 28% O p, 21% Ag s, 16% Se p, 13% O s and 9% K s. Its inverse masses along x, y and z are 0.38, 0.21 and 0.27 per electron mass.
The relaxation and the bands in r²SCAN+rVV10 took 14197 s on 60 CPU cores (Intel(R) Xeon(R) Processor).
In our DFT code, on that code's own k-mesh, r²SCAN without rVV10 gives a gap of 3.57 eV and the hybrid with 33.8% exact exchange 6.54 eV. That share is 1/ε∞, with ε∞ = 2.96 from r²SCAN's linear response for F2-1, since this one's own ε∞ wasn't calculated. Adding the shift gives 6.56 eV.

F1-5, an ordering of polymorph F1, has 48 atoms in the cell that was calculated.
Relaxed:
P-1; a 8.890, b 8.938, c 12.007, α 108.0, β 107.2, γ 99.4
K 2i 0.397 0.250 0.894
K 2i 0.508 0.533 0.763
K 2i 0.017 0.998 0.236
K 2i 0.598 0.731 0.566
K 2i 0.919 0.777 0.434
K 2i 0.237 0.719 0.250
Ag 2i 0.089 0.242 0.069
Ag 2i 0.216 0.748 0.754
Se 2i 0.683 0.010 0.919
Se 2i 0.839 0.488 0.084
Se 2i 0.163 0.515 0.435
Se 2i 0.344 0.996 0.588
O 2i 0.260 0.478 0.048
O 2i 0.318 0.536 0.381
O 2i 0.072 0.310 0.364
O 2i 0.247 0.001 0.938
O 2i 0.162 0.845 0.077
O 2i 0.222 0.976 0.442
O 2i 0.265 0.537 0.586
O 2i 0.898 0.678 0.198
O 2i 0.429 0.202 0.661
O 2i 0.704 0.833 0.823
O 2i 0.207 0.962 0.657
O 2i 0.322 0.616 0.895
K has 6 to 8 O at 2.56–3.17 Å; Ag has 3 or 5 O at 2.22–2.54 Å; Se has 3 O at 1.68–1.72 Å.
By those neighbours, the K polyhedra share corners, edges and faces with one another and form a three-dimensional network; no two Ag share an anion; no two Se share an anion. All the bonds between cations and anions together form a three-dimensional network.
Volume 17.33 Å³/atom. Energy +8.3 meV/atom above DFT's lowest, where the learned potential had +6.6 above its own lowest of these.
On the final k-mesh, 3×3×2, the largest force is 0.038 eV/Å.
The gap is 3.55 eV, and the smallest direct one 3.56 eV.
The valence top lies at k = (0.000, 0.333, 0.500) in the calculated cell's axes, and is 58% Ag d and 38% O p. Its inverse masses along x, y and z are 0.03, 0.02 and 0.04 per electron mass.
The conduction bottom lies at k = (-0.333, 0.333, 0.000) in the calculated cell's axes, and is 31% O p, 18% Ag s, 12% Se p, 11% K s and 10% O s. Its inverse masses along x, y and z are 0.29, 0.25 and 0.42 per electron mass.
The relaxation and the bands in r²SCAN+rVV10 took 3138 s on 60 CPU cores (Intel(R) Xeon(R) Processor).
In our DFT code, on that code's own k-mesh, r²SCAN without rVV10 gives a gap of 3.58 eV and the hybrid with 33.8% exact exchange 6.66 eV. That share is 1/ε∞, with ε∞ = 2.96 from r²SCAN's linear response for F2-1, since this one's own ε∞ wasn't calculated. Adding the shift gives 6.63 eV.

F1-50, an ordering of polymorph F1, has 48 atoms in the cell that was calculated.
Relaxed:
P1; a 9.021, b 9.037, c 11.853, α 108.3, β 108.7, γ 98.5
K 0.396 0.258 0.894
K 0.497 0.508 0.752
K 0.018 0.004 0.238
K 0.615 0.742 0.580
K 0.919 0.777 0.432
K 0.252 0.753 0.749
K 0.247 0.726 0.246
K 0.002 0.008 0.770
K 0.482 0.467 0.237
K 0.615 0.751 0.100
K 0.406 0.270 0.439
K 0.772 0.278 0.756
Ag 0.077 0.261 0.090
Ag 0.890 0.764 0.926
Ag 0.069 0.223 0.570
Ag 0.768 0.257 0.253
Se 0.669 0.019 0.926
Se 0.839 0.494 0.084
Se 0.155 0.502 0.422
Se 0.345 0.999 0.586
Se 0.159 0.500 0.907
Se 0.315 0.991 0.087
Se 0.671 0.008 0.420
Se 0.841 0.486 0.571
O 0.229 0.461 0.044
O 0.330 0.557 0.403
O 0.060 0.317 0.300
O 0.274 0.010 0.944
O 0.147 0.848 0.062
O 0.244 0.986 0.434
O 0.221 0.455 0.556
O 0.918 0.685 0.198
O 0.449 0.197 0.667
O 0.649 0.821 0.838
O 0.195 0.983 0.643
O 0.335 0.586 0.901
O 0.739 0.026 0.079
O 0.835 0.050 0.379
O 0.585 0.806 0.331
O 0.749 0.528 0.947
O 0.672 0.418 0.108
O 0.735 0.457 0.413
O 0.764 0.012 0.570
O 0.295 0.165 0.183
O 0.929 0.689 0.639
O 0.098 0.310 0.789
O 0.690 0.470 0.626
O 0.835 0.119 0.914
K has 5 to 7 O at 2.58–3.19 Å (uncounted ones from 3.24); Ag has 3 to 5 O at 2.21–2.83 Å; Se has 3 O at 1.68–1.72 Å.
By those neighbours, the K polyhedra share corners, edges and faces with one another and form a three-dimensional network; the Ag polyhedra share corners with one another and form isolated groups; no two Se share an anion. All the bonds between cations and anions together form a three-dimensional network.
Volume 17.40 Å³/atom. Energy +13.1 meV/atom above DFT's lowest, where the learned potential had +10.9 above its own lowest of these.
On the final k-mesh, 3×3×3, the largest force is 0.029 eV/Å.
The gap is 3.56 eV, and direct to within 0.005 eV.
The valence top lies at k = (0.000, 0.000, 0.333) in the calculated cell's axes, and is 58% Ag d and 38% O p. Its inverse masses along x, y and z are 0.03, 0.03 and 0.01 per electron mass.
The conduction bottom lies at k = (-0.333, 0.333, 0.000) in the calculated cell's axes, and is 31% O p, 21% Ag s, 12% Se p, 12% O s and 12% K s. Its inverse masses along x, y and z are 0.53, 0.16 and 0.57 per electron mass.
The relaxation and the bands in r²SCAN+rVV10 took 67.22 CPU core-hours.
In our DFT code, on that code's own k-mesh, r²SCAN without rVV10 gives a gap of 3.55 eV and the hybrid with 33.8% exact exchange 6.59 eV. That share is 1/ε∞, with ε∞ = 2.96 from r²SCAN's linear response for F2-1, since this one's own ε∞ wasn't calculated. Adding the shift gives 6.60 eV.

F1-SQS, a special quasirandom structure of polymorph F1, has 48 atoms in the cell that was calculated.
Relaxed:
P1; a 8.780, b 9.226, c 11.913, α 109.3, β 107.4, γ 99.1
K 0.534 0.672 0.951
K 0.250 0.261 0.730
K 0.285 0.268 0.279
K 0.971 0.840 0.064
K 0.005 0.859 0.598
K 0.503 0.008 0.735
K 0.019 0.164 0.938
K 0.731 0.753 0.733
K 0.474 0.338 0.057
K 0.981 0.126 0.388
K 0.016 0.520 0.747
K 0.491 0.985 0.261
Ag 0.515 0.683 0.398
Ag 0.000 0.477 0.248
Ag 0.752 0.698 0.269
Ag 0.541 0.386 0.619
Se 0.265 0.930 0.920
Se 0.246 0.584 0.087
Se 0.228 0.876 0.400
Se 0.266 0.592 0.583
Se 0.770 0.426 0.923
Se 0.733 0.092 0.083
Se 0.737 0.407 0.415
Se 0.746 0.087 0.580
O 0.786 0.555 0.069
O 0.037 0.743 0.361
O 0.188 0.968 0.298
O 0.720 0.968 0.937
O 0.939 0.200 0.156
O 0.172 0.425 0.448
O 0.246 0.017 0.541
O 0.213 0.446 0.149
O 0.372 0.524 0.692
O 0.273 0.053 0.842
O 0.424 0.699 0.562
O 0.567 0.320 0.852
O 0.293 0.058 0.070
O 0.590 0.288 0.441
O 0.614 0.468 0.309
O 0.231 0.470 0.937
O 0.456 0.674 0.164
O 0.721 0.927 0.443
O 0.819 0.572 0.553
O 0.722 0.966 0.158
O 0.798 0.015 0.695
O 0.777 0.548 0.842
O 0.930 0.211 0.608
O 0.059 0.833 0.858
K has 5 to 8 O at 2.59–3.16 Å (uncounted ones from 3.17); Ag has 3 to 5 O at 2.21–2.66 Å; Se has 3 O at 1.68–1.74 Å.
By those neighbours, the K polyhedra share corners, edges and faces with one another and form a three-dimensional network; the Ag polyhedra share corners and faces with one another and form isolated groups; no two Se share an anion. All the bonds between cations and anions together form a three-dimensional network.
Volume 17.36 Å³/atom. Energy +13.0 meV/atom above DFT's lowest, where the learned potential had +12.7 above its own lowest of these.
On the final k-mesh, 3×3×3, the largest force is 0.034 eV/Å.
The gap is 3.09 eV, and the smallest direct one 3.09 eV.
The valence top lies at k = (0.000, 0.333, 0.333) in the calculated cell's axes, and is 56% Ag d and 38% O p. Its inverse masses along x, y and z are 0.03, 0.05 and 0.02 per electron mass.
The conduction bottom lies at k = (-0.333, 0.333, 0.000) in the calculated cell's axes, and is 26% O p, 23% Ag s, 20% Se p, 14% O s and 4% K s. Its inverse masses along x, y and z are 0.68, 0.10 and 0.14 per electron mass.
The relaxation and the bands in r²SCAN+rVV10 took 75.35 CPU core-hours.
In our DFT code, on that code's own k-mesh, r²SCAN without rVV10 gives a gap of 3.06 eV and the hybrid with 33.8% exact exchange 6.03 eV. That share is 1/ε∞, with ε∞ = 2.96 from r²SCAN's linear response for F2-1, since this one's own ε∞ wasn't calculated. Adding the shift gives 6.06 eV.

F2-1, one ordering of polymorph F2, has 36 atoms in the cell that was calculated.
Its relaxation, from the learned potential's structure, with the volume in Å³/atom, the pressure in GPa, the largest force in eV/Å and the energy in meV/atom above the last step's:
17.578 +0.92 0.830 +2.82
17.229 +1.59 0.845 +2.97
17.396 +0.09 0.136 +0.84
17.344 -0.24 0.216 +0.91
17.372 +0.03 0.069 +0.43
17.379 -0.06 0.067 +0.55
17.372 +0.03 0.071 +0.08
17.031 +0.71 0.077 +0.75
17.376 -0.06 0.055 +0.09
17.366 0.00 0.016 0.00
Relaxed:
P1; a 5.783, b 7.080, c 15.495, α 88.5, β 81.8, γ 84.7
K 0.001 0.862 0.000
K 0.474 0.560 0.104
K 0.045 0.338 0.020
K 0.335 0.342 0.332
K 0.196 0.123 0.560
K 0.669 0.820 0.664
K 0.103 0.489 0.787
K 0.625 0.344 0.644
K 0.567 0.193 0.876
Ag 0.885 0.194 0.231
Ag 0.334 0.842 0.332
Ag 0.786 0.487 0.433
Se 0.893 0.703 0.236
Se 0.469 0.046 0.134
Se 0.201 0.637 0.530
Se 0.777 0.979 0.428
Se 0.555 0.672 0.882
Se 0.115 0.010 0.782
O 0.752 0.522 0.291
O 0.178 0.657 0.258
O 0.917 0.633 0.133
O 0.281 0.239 0.165
O 0.731 0.147 0.110
O 0.411 0.996 0.034
O 0.260 0.686 0.630
O 0.390 0.444 0.499
O 0.940 0.535 0.554
O 0.752 0.049 0.531
O 0.920 0.159 0.373
O 0.492 0.026 0.406
O 0.324 0.565 0.936
O 0.776 0.589 0.937
O 0.613 0.546 0.788
O 0.057 0.136 0.876
O 0.346 0.117 0.728
O 0.894 0.093 0.727
K has 6 to 8 O at 2.58–3.36 Å (uncounted ones from 3.43); Ag has 2 or 4 O at 2.11–2.54 Å; Se has 3 O at 1.67–1.73 Å.
By those neighbours, the K polyhedra share corners, edges and faces with one another and form a three-dimensional network; the Ag polyhedra share edges with one another and form isolated groups; no two Se share an anion. All the bonds between cations and anions together form a three-dimensional network.

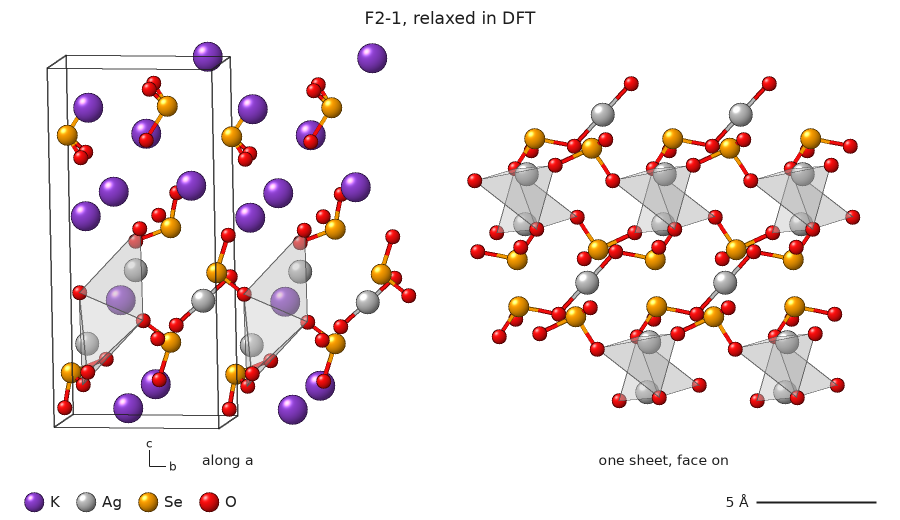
F2-1, relaxed in DFT, seen along a (left) and as one sheet, face on (right), with its conventional cell outlined. Polyhedra are drawn round Ag where four to nine neighbours enclose it, and the bonds of K are left out.

Volume 17.37 Å³/atom. Energy 0.0 meV/atom above DFT's lowest, where the learned potential had +0.8 above its own lowest of these.
On the final k-mesh, 4×4×2, the largest force is 0.014 eV/Å.
The gap is 3.22 eV, and the smallest direct one 3.47 eV.
The valence top lies at k = (0.000, 0.000, 0.500) in the calculated cell's axes, and is 51% Ag d and 43% O p. Its inverse masses along x, y and z are 0.06, 0.23 and 0.03 per electron mass.
The conduction bottom lies at k = (0.000, 0.500, 0.000) in the calculated cell's axes, and is 33% O p, 14% Ag s, 12% O s, 12% Se p and 10% Ag d. Its inverse masses along x, y and z are 0.74, 1.02 and 0.05 per electron mass.
The relaxation and the bands in r²SCAN+rVV10 took 126.49 CPU core-hours.
In our DFT code, on that code's own k-mesh, r²SCAN without rVV10 gives a gap of 3.34 eV and the hybrid with 33.8% exact exchange 6.19 eV. That share is 1/ε∞, with ε∞ = 2.96 from r²SCAN's linear response for this state. Adding the shift gives 6.06 eV.
The bands nearest the valence top, in eV from it:
Γ: -0.75 -0.72 -0.57 -0.56 -0.45 -0.41 -0.07 0.00 3.73 3.91 4.35 4.40 4.50 4.64 4.83 4.85
X: -0.82 -0.64 -0.57 -0.55 -0.53 -0.38 -0.07 0.00 3.73 3.91 4.34 4.40 4.56 4.57 4.78 4.96
Y: -0.80 -0.72 -0.67 -0.63 -0.52 -0.42 -0.27 -0.25 3.22 4.08 4.22 4.42 4.49 4.64 4.83 4.85
Z: -0.90 -0.66 -0.62 -0.60 -0.56 -0.44 -0.06 -0.02 3.56 3.99 4.15 4.38 4.43 4.66 4.80 4.87
R: -0.83 -0.76 -0.74 -0.67 -0.48 -0.41 -0.36 -0.18 3.49 3.92 3.99 4.40 4.61 4.73 4.74 5.01
T: -0.84 -0.77 -0.75 -0.67 -0.45 -0.42 -0.36 -0.18 3.49 3.92 3.98 4.40 4.60 4.71 4.81 5.01
U: -0.91 -0.65 -0.63 -0.61 -0.56 -0.43 -0.06 -0.03 3.56 4.00 4.14 4.39 4.43 4.67 4.78 4.87
V: -0.78 -0.73 -0.67 -0.64 -0.51 -0.43 -0.26 -0.25 3.22 4.09 4.22 4.42 4.50 4.58 4.84 4.86
0.2 of the way from Γ to X: -0.77 -0.71 -0.57 -0.56 -0.46 -0.41 -0.07 0.00 3.73 3.91 4.35 4.40 4.51 4.63 4.82 4.87
0.4 of the way from Γ to X: -0.79 -0.69 -0.57 -0.56 -0.48 -0.40 -0.07 0.00 3.73 3.91 4.34 4.40 4.52 4.62 4.80 4.90
0.6 of the way from Γ to X: -0.81 -0.67 -0.57 -0.56 -0.50 -0.39 -0.07 0.00 3.73 3.91 4.34 4.40 4.53 4.60 4.79 4.93
0.8 of the way from Γ to X: -0.82 -0.65 -0.57 -0.55 -0.52 -0.38 -0.07 0.00 3.73 3.91 4.34 4.40 4.55 4.58 4.78 4.95
0.2 of the way from Y to Γ: -0.76 -0.71 -0.67 -0.61 -0.51 -0.42 -0.27 -0.23 3.25 4.08 4.23 4.42 4.49 4.65 4.82 4.86
0.4 of the way from Y to Γ: -0.74 -0.68 -0.64 -0.58 -0.50 -0.40 -0.25 -0.15 3.34 4.05 4.25 4.42 4.51 4.66 4.81 4.87
0.6 of the way from Y to Γ: -0.75 -0.69 -0.59 -0.56 -0.47 -0.40 -0.19 -0.06 3.48 4.01 4.28 4.41 4.52 4.66 4.82 4.87
0.8 of the way from Y to Γ: -0.75 -0.71 -0.57 -0.56 -0.46 -0.41 -0.11 -0.01 3.64 3.96 4.32 4.40 4.52 4.64 4.83 4.85
0.2 of the way from Γ to Z: -0.79 -0.72 -0.60 -0.56 -0.46 -0.42 -0.07 0.00 3.69 3.90 4.28 4.45 4.53 4.58 4.89 4.98
0.4 of the way from Γ to Z: -0.84 -0.72 -0.65 -0.56 -0.49 -0.43 -0.07 -0.01 3.62 3.91 4.22 4.44 4.52 4.61 4.96 5.11
0.6 of the way from Γ to Z: -0.87 -0.72 -0.67 -0.56 -0.52 -0.43 -0.07 -0.02 3.57 3.93 4.17 4.42 4.55 4.59 4.83 5.08
0.8 of the way from Γ to Z: -0.90 -0.69 -0.65 -0.57 -0.55 -0.44 -0.06 -0.02 3.56 3.97 4.15 4.41 4.47 4.61 4.79 4.94
0.2 of the way from R to Γ: -0.84 -0.77 -0.69 -0.69 -0.48 -0.41 -0.32 -0.17 3.48 3.91 4.02 4.41 4.61 4.68 4.78 5.04
0.4 of the way from R to Γ: -0.87 -0.72 -0.68 -0.66 -0.46 -0.43 -0.24 -0.12 3.46 3.94 4.07 4.43 4.53 4.64 4.89 5.09
0.6 of the way from R to Γ: -0.85 -0.73 -0.65 -0.60 -0.46 -0.43 -0.16 -0.05 3.49 4.04 4.11 4.46 4.49 4.57 4.96 5.06
0.8 of the way from R to Γ: -0.78 -0.72 -0.60 -0.57 -0.45 -0.42 -0.09 -0.01 3.59 4.04 4.22 4.45 4.51 4.55 4.88 4.99
0.2 of the way from Γ to T: -0.79 -0.71 -0.60 -0.57 -0.47 -0.42 -0.09 -0.01 3.60 4.04 4.21 4.44 4.52 4.56 4.89 4.98
0.4 of the way from Γ to T: -0.85 -0.74 -0.63 -0.60 -0.49 -0.42 -0.16 -0.05 3.49 4.04 4.10 4.45 4.52 4.56 4.97 5.07
0.6 of the way from Γ to T: -0.87 -0.73 -0.68 -0.65 -0.47 -0.43 -0.24 -0.12 3.46 3.94 4.07 4.43 4.55 4.61 4.90 5.11
0.8 of the way from Γ to T: -0.85 -0.77 -0.69 -0.68 -0.45 -0.43 -0.32 -0.16 3.48 3.91 4.01 4.41 4.62 4.65 4.81 5.05
0.2 of the way from U to Γ: -0.89 -0.67 -0.66 -0.59 -0.54 -0.43 -0.06 -0.02 3.56 3.98 4.14 4.42 4.47 4.61 4.78 4.94
0.4 of the way from U to Γ: -0.85 -0.72 -0.68 -0.57 -0.51 -0.43 -0.07 -0.02 3.57 3.94 4.17 4.43 4.53 4.59 4.82 5.09
0.6 of the way from U to Γ: -0.80 -0.75 -0.65 -0.56 -0.48 -0.42 -0.07 -0.01 3.62 3.91 4.22 4.46 4.50 4.60 4.95 5.09
0.8 of the way from U to Γ: -0.76 -0.74 -0.60 -0.55 -0.46 -0.42 -0.07 0.00 3.69 3.90 4.29 4.46 4.51 4.58 4.88 4.99
0.2 of the way from Γ to V: -0.76 -0.71 -0.57 -0.56 -0.46 -0.41 -0.11 -0.01 3.64 3.96 4.32 4.40 4.52 4.64 4.83 4.86
0.4 of the way from Γ to V: -0.76 -0.69 -0.59 -0.56 -0.47 -0.40 -0.19 -0.06 3.48 4.01 4.28 4.42 4.53 4.63 4.83 4.87
0.6 of the way from Γ to V: -0.76 -0.68 -0.63 -0.59 -0.48 -0.41 -0.25 -0.15 3.34 4.05 4.25 4.43 4.51 4.62 4.83 4.88
0.8 of the way from Γ to V: -0.77 -0.72 -0.67 -0.63 -0.50 -0.42 -0.27 -0.23 3.25 4.08 4.22 4.43 4.50 4.60 4.84 4.87
The density of states per eV and atom, smeared by 0.1 eV, against the energy in eV from the valence top. An orbital's share counts only what lies in the atoms' spheres. Energies with no states are left out. Columns: total, O p, K s, K d, Se p, Ag d.
-6.6: 0.11 0.05 0.00 0.00 0.02 0.01
-6.4: 0.16 0.07 0.00 0.00 0.03 0.01
-6.2: 0.15 0.06 0.00 0.00 0.03 0.00
-6.0: 0.39 0.16 0.00 0.00 0.09 0.01
-5.8: 0.55 0.24 0.00 0.00 0.12 0.01
-5.6: 0.75 0.34 0.00 0.00 0.17 0.01
-5.4: 0.70 0.31 0.00 0.00 0.16 0.01
-5.2: 0.94 0.41 0.00 0.00 0.22 0.01
-5.0: 0.73 0.33 0.00 0.00 0.17 0.01
-4.8: 0.25 0.10 0.00 0.00 0.06 0.00
-4.6: 0.24 0.09 0.00 0.00 0.06 0.00
-4.4: 0.04 0.02 0.00 0.00 0.01 0.00
-4.0: 0.10 0.04 0.00 0.00 0.00 0.03
-3.8: 0.32 0.13 0.00 0.00 0.01 0.09
-3.6: 0.22 0.10 0.00 0.00 0.00 0.05
-3.4: 0.41 0.19 0.00 0.00 0.01 0.09
-3.2: 0.70 0.32 0.00 0.00 0.01 0.16
-3.0: 0.36 0.16 0.00 0.00 0.01 0.09
-2.8: 0.66 0.28 0.00 0.00 0.01 0.18
-2.6: 0.87 0.31 0.01 0.00 0.01 0.34
-2.4: 1.17 0.54 0.01 0.01 0.01 0.29
-2.2: 1.16 0.62 0.01 0.01 0.01 0.18
-2.0: 0.90 0.41 0.00 0.00 0.01 0.24
-1.8: 0.79 0.29 0.00 0.00 0.01 0.31
-1.6: 0.84 0.39 0.01 0.00 0.01 0.23
-1.4: 1.19 0.63 0.01 0.01 0.01 0.24
-1.2: 1.05 0.57 0.00 0.01 0.01 0.20
-1.0: 0.94 0.53 0.00 0.01 0.02 0.16
-0.8: 0.78 0.40 0.00 0.00 0.03 0.15
-0.6: 0.72 0.34 0.00 0.00 0.04 0.15
-0.4: 0.48 0.21 0.00 0.00 0.03 0.11
-0.2: 0.30 0.11 0.00 0.00 0.01 0.12
0.0: 0.18 0.07 0.00 0.00 0.01 0.08
0.2: 0.01 0.00 0.00 0.00 0.00 0.00
3.2: 0.02 0.00 0.00 0.00 0.00 0.00
3.4: 0.12 0.03 0.00 0.00 0.01 0.01
3.6: 0.13 0.03 0.00 0.00 0.01 0.01
3.8: 0.12 0.02 0.00 0.00 0.01 0.01
4.0: 0.23 0.05 0.00 0.00 0.02 0.01
4.2: 0.20 0.04 0.00 0.00 0.02 0.01
4.4: 0.35 0.08 0.01 0.01 0.05 0.00
4.6: 0.44 0.09 0.01 0.01 0.05 0.01
4.8: 0.29 0.06 0.01 0.01 0.04 0.00
5.0: 0.33 0.07 0.01 0.01 0.05 0.00
5.2: 0.40 0.08 0.01 0.01 0.06 0.00
5.4: 0.32 0.06 0.01 0.01 0.05 0.00
5.6: 0.23 0.04 0.01 0.01 0.04 0.00
5.8: 0.35 0.07 0.02 0.01 0.05 0.00
6.0: 0.35 0.07 0.02 0.02 0.05 0.00
6.2: 0.34 0.06 0.02 0.02 0.05 0.00
6.4: 0.36 0.06 0.03 0.02 0.05 0.00
6.6: 0.42 0.07 0.03 0.03 0.06 0.00
6.8: 0.42 0.07 0.04 0.04 0.05 0.00
7.0: 0.45 0.07 0.04 0.04 0.05 0.00
7.2: 0.33 0.05 0.02 0.04 0.03 0.00
7.4: 0.33 0.05 0.03 0.05 0.03 0.00
7.6: 0.38 0.05 0.03 0.06 0.03 0.00
7.8: 0.35 0.04 0.04 0.07 0.03 0.00
8.0: 0.46 0.04 0.05 0.11 0.03 0.00
8.2: 0.53 0.05 0.05 0.14 0.03 0.00
8.4: 0.52 0.05 0.05 0.14 0.03 0.00
8.6: 0.70 0.06 0.06 0.21 0.04 0.00
8.8: 0.66 0.06 0.05 0.20 0.04 0.00
9.0: 0.67 0.06 0.05 0.21 0.04 0.00
9.2: 0.69 0.06 0.04 0.23 0.04 0.00
9.4: 0.77 0.07 0.04 0.28 0.04 0.00
9.6: 0.76 0.07 0.04 0.28 0.04 0.00
9.8: 0.64 0.05 0.03 0.25 0.03 0.00
10.0: 0.69 0.06 0.03 0.28 0.03 0.00
10.2: 0.68 0.05 0.03 0.30 0.03 0.00
10.4: 0.70 0.05 0.03 0.32 0.03 0.00
10.6: 0.71 0.05 0.03 0.33 0.03 0.00
10.8: 0.66 0.04 0.03 0.33 0.02 0.00
11.0: 0.75 0.05 0.03 0.40 0.02 0.00
11.2: 0.72 0.05 0.02 0.40 0.01 0.00
11.4: 0.75 0.05 0.02 0.42 0.01 0.00
11.6: 0.79 0.05 0.03 0.45 0.02 0.00
11.8: 0.81 0.05 0.03 0.45 0.02 0.00
12.0: 0.85 0.05 0.03 0.48 0.02 0.00

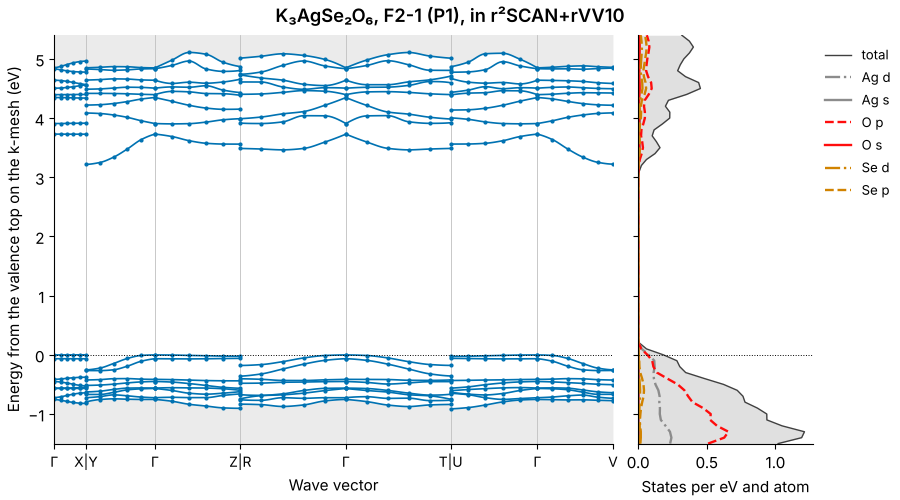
Bands and density of states of F2-1, in its cell of 36 atoms. The gap is 3.22 eV and indirect. The valence top lies at k = (0.00, 0.00, 0.50) in the calculated cell's axes with most weight on Ag d, and the conduction bottom at k = (0.00, 0.50, 0.00) in the calculated cell's axes with most on O p. Dots are calculated levels and lines join them in order of energy; only 16 bands round the valence top were kept, and any others lie in the grey areas.

F2-18, an ordering of polymorph F2, has 36 atoms in the cell that was calculated.
Relaxed:
P1; a 5.985, b 6.877, c 15.356, α 91.8, β 96.7, γ 90.5
K 0.985 0.134 0.000
K 0.544 0.502 0.107
K 0.009 0.643 0.991
K 0.098 0.796 0.230
K 0.199 0.511 0.442
K 0.649 0.669 0.335
K 0.792 0.822 0.556
K 0.896 0.521 0.776
K 0.347 0.670 0.664
Ag 0.648 0.171 0.327
Ag 0.343 0.159 0.666
Ag 0.459 0.817 0.881
Se 0.093 0.304 0.225
Se 0.537 0.983 0.101
Se 0.770 0.321 0.558
Se 0.224 0.014 0.442
Se 0.446 0.323 0.878
Se 0.919 0.016 0.778
O 0.324 0.440 0.264
O 0.912 0.375 0.300
O 0.992 0.421 0.134
O 0.663 0.867 0.190
O 0.273 0.889 0.089
O 0.655 0.868 0.017
O 0.607 0.359 0.642
O 0.642 0.458 0.478
O 0.999 0.459 0.595
O 0.352 0.885 0.525
O 0.997 0.872 0.406
O 0.390 0.969 0.359
O 0.712 0.390 0.917
O 0.302 0.362 0.965
O 0.360 0.512 0.813
O 0.057 0.886 0.859
O 0.685 0.877 0.747
O 0.070 0.967 0.691
K has 6 O at 2.55–3.13 Å; Ag has 2 or 4 O at 2.16–2.63 Å; Se has 3 O at 1.69–1.73 Å.
By those neighbours, the K polyhedra share corners, edges and faces with one another and form a three-dimensional network; no two Ag share an anion; no two Se share an anion. All the bonds between cations and anions together form a three-dimensional network.
Volume 17.43 Å³/atom. Energy +11.9 meV/atom above DFT's lowest, where the learned potential had +9.5 above its own lowest of these.
On the final k-mesh, 4×4×2, the largest force is 0.026 eV/Å.
The gap is 3.53 eV, and the smallest direct one 3.57 eV.
The valence top lies at k = (0.250, 0.000, 0.000) in the calculated cell's axes, and is 47% O p, 41% Ag d and 6% Se p. Its inverse masses along x, y and z are 0.20, 0.55 and 0.02 per electron mass.
The conduction bottom lies at k = (0.000, 0.500, 0.000) in the calculated cell's axes, and is 31% O p, 19% Ag s, 14% Se p, 11% O s and 10% K s. Its inverse masses along x, y and z are 1.03, 0.90 and 0.15 per electron mass.
The relaxation and the bands in r²SCAN+rVV10 took 25.42 CPU core-hours.
In our DFT code, on that code's own k-mesh, r²SCAN without rVV10 gives a gap of 3.65 eV and the hybrid with 33.8% exact exchange 6.48 eV. That share is 1/ε∞, with ε∞ = 2.96 from r²SCAN's linear response for F2-1. Adding the shift gives 6.36 eV.

F2-2, an ordering of polymorph F2, has 36 atoms in the cell that was calculated.
Its relaxation, from the learned potential's structure, with the volume in Å³/atom, the pressure in GPa, the largest force in eV/Å and the energy in meV/atom above the last step's:
17.627 +0.95 0.829 +2.12
17.276 +1.63 0.842 +2.38
17.503 +0.02 0.064 +0.17
17.474 -0.23 0.285 +0.72
17.485 +0.01 0.045 +0.07
17.469 +0.03 0.042 +0.04
17.477 +0.01 0.038 0.00
Relaxed:
P1; a 5.915, b 6.893, c 15.639, α 91.8, β 99.1, γ 91.2
K 0.988 0.150 0.000
K 0.537 0.508 0.106
K 0.001 0.656 0.003
K 0.114 0.821 0.240
K 0.652 0.658 0.346
K 0.814 0.866 0.558
K 0.919 0.495 0.778
K 0.372 0.623 0.643
K 0.461 0.782 0.869
Ag 0.670 0.144 0.329
Ag 0.167 0.495 0.434
Ag 0.397 0.123 0.677
Se 0.072 0.320 0.231
Se 0.547 0.990 0.115
Se 0.747 0.354 0.532
Se 0.232 0.046 0.446
Se 0.445 0.299 0.878
Se 0.933 0.985 0.776
O 0.249 0.472 0.301
O 0.807 0.373 0.255
O 0.069 0.430 0.136
O 0.651 0.867 0.204
O 0.270 0.914 0.095
O 0.663 0.873 0.036
O 0.701 0.317 0.635
O 0.566 0.533 0.499
O 0.002 0.483 0.550
O 0.309 0.937 0.542
O 0.989 0.921 0.402
O 0.425 0.960 0.384
O 0.699 0.410 0.919
O 0.265 0.410 0.937
O 0.378 0.400 0.780
O 0.993 0.874 0.872
O 0.689 0.862 0.729
O 0.131 0.888 0.720
K has 6 to 8 O at 2.57–3.27 Å (uncounted ones from 3.26); Ag has 3 or 5 O at 2.20–2.60 Å (uncounted ones from 2.67); Se has 3 O at 1.69–1.72 Å.
By those neighbours, the K polyhedra share corners, edges and faces with one another and form a three-dimensional network; no two Ag share an anion; no two Se share an anion. All the bonds between cations and anions together form a three-dimensional network.

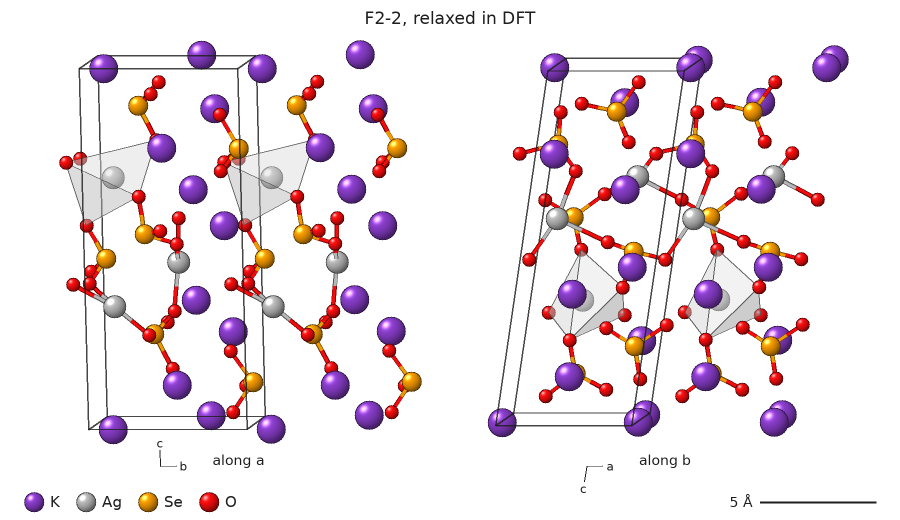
F2-2, relaxed in DFT, seen along a (left) and along b (right), with its conventional cell outlined. Polyhedra are drawn round Ag where four to nine neighbours enclose it, and the bonds of K are left out.

Volume 17.48 Å³/atom. Energy +7.0 meV/atom above DFT's lowest, where the learned potential had +5.8 above its own lowest of these.
On the final k-mesh, 4×4×2, the largest force is 0.034 eV/Å.
The gap is 3.21 eV, and direct to within 0.005 eV.
The valence top lies at k = (0.000, 0.000, 0.500) in the calculated cell's axes, and is 56% Ag d and 40% O p. Its inverse masses along x, y and z are 0.16, 0.33 and 0.02 per electron mass.
The conduction bottom lies at k = (0.000, 0.000, 0.000) in the calculated cell's axes, and is 32% O p, 16% Se p, 15% Ag s, 11% Ag d and 9% O s. Its inverse masses along x, y and z are 0.41, 0.26 and 0.06 per electron mass.
The relaxation and the bands in r²SCAN+rVV10 took 19.68 CPU core-hours.
In our DFT code, on that code's own k-mesh, r²SCAN without rVV10 gives a gap of 3.24 eV and the hybrid with 33.8% exact exchange 6.18 eV. That share is 1/ε∞, with ε∞ = 2.96 from r²SCAN's linear response for F2-1. Adding the shift gives 6.14 eV.
The density of states per eV and atom, smeared by 0.1 eV, against the energy in eV from the valence top. An orbital's share counts only what lies in the atoms' spheres. Energies with no states are left out. Columns: total, O s, O p, Se p, Ag d.
-6.6: 0.16 0.01 0.07 0.03 0.01
-6.4: 0.24 0.01 0.10 0.05 0.01
-6.2: 0.55 0.02 0.23 0.12 0.01
-6.0: 0.92 0.04 0.40 0.21 0.01
-5.8: 1.09 0.05 0.49 0.25 0.01
-5.6: 1.09 0.05 0.50 0.26 0.01
-5.4: 0.72 0.02 0.29 0.18 0.01
-5.2: 0.22 0.00 0.08 0.05 0.00
-5.0: 0.01 0.00 0.00 0.00 0.00
-4.2: 0.02 0.00 0.01 0.00 0.00
-4.0: 0.24 0.00 0.12 0.01 0.04
-3.8: 0.27 0.00 0.13 0.01 0.05
-3.6: 0.23 0.00 0.11 0.00 0.05
-3.4: 0.53 0.00 0.25 0.00 0.11
-3.2: 0.94 0.00 0.47 0.01 0.16
-3.0: 1.22 0.00 0.64 0.01 0.18
-2.8: 1.08 0.00 0.59 0.01 0.15
-2.6: 1.03 0.00 0.50 0.01 0.24
-2.4: 1.00 0.00 0.41 0.01 0.33
-2.2: 0.81 0.00 0.33 0.01 0.27
-2.0: 0.92 0.00 0.45 0.01 0.23
-1.8: 0.95 0.00 0.44 0.01 0.27
-1.6: 0.87 0.00 0.40 0.02 0.24
-1.4: 1.19 0.00 0.58 0.03 0.30
-1.2: 1.06 0.00 0.51 0.05 0.24
-1.0: 0.64 0.00 0.29 0.03 0.16
-0.8: 0.36 0.00 0.14 0.01 0.14
-0.6: 0.29 0.00 0.10 0.01 0.12
-0.4: 0.21 0.00 0.07 0.01 0.09
-0.2: 0.12 0.00 0.04 0.00 0.06
0.0: 0.18 0.00 0.06 0.00 0.09
0.2: 0.01 0.00 0.00 0.00 0.00
3.2: 0.09 0.00 0.02 0.01 0.00
3.4: 0.21 0.01 0.04 0.02 0.01
3.6: 0.27 0.01 0.06 0.03 0.01
3.8: 0.32 0.01 0.07 0.03 0.00
4.0: 0.37 0.01 0.08 0.05 0.00
4.2: 0.37 0.01 0.08 0.05 0.00
4.4: 0.36 0.01 0.07 0.05 0.00
4.6: 0.33 0.01 0.07 0.04 0.00
4.8: 0.21 0.01 0.04 0.03 0.00
5.0: 0.24 0.01 0.04 0.03 0.00
5.2: 0.27 0.01 0.05 0.04 0.00
5.4: 0.25 0.01 0.04 0.04 0.00
5.6: 0.40 0.02 0.07 0.07 0.00
5.8: 0.49 0.02 0.09 0.08 0.00
6.0: 0.46 0.02 0.09 0.07 0.00

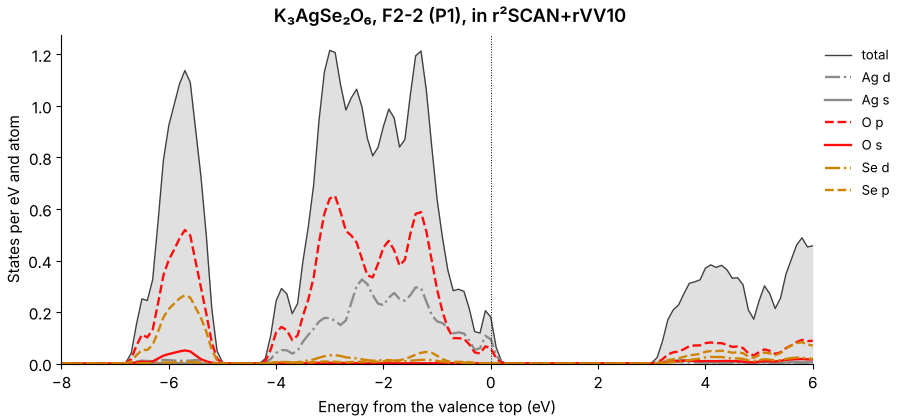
Density of states of F2-2, smeared by 0.1 eV. The gap on the k-mesh is 3.21 eV. The valence top has most weight on Ag d, and the conduction bottom on O p. No bands along a path were calculated for this cell of 36 atoms.
